# The vibrations of CaCu5P4O16

The nominal charges in CaCu5P4O16 are Ca +2, Cu +2, P +5 and O -2. These are the harmonic vibrations of its low states, in a learned interatomic potential.

## S1, at 0.0 meV/atom

Harmonic phonons, in a supercell of 104 atoms: the mean frequency is 14.30 THz and the highest 36.19 THz.
At the few wave vectors tested for instability, no mode lies below 0.3i THz.
The zero-point energy is 88.7 meV/atom. The vibrational free energy is 65.7 meV/atom at 300 K and -116.0 at 900 K, with entropies of 1.98 and 4.70 k per atom.

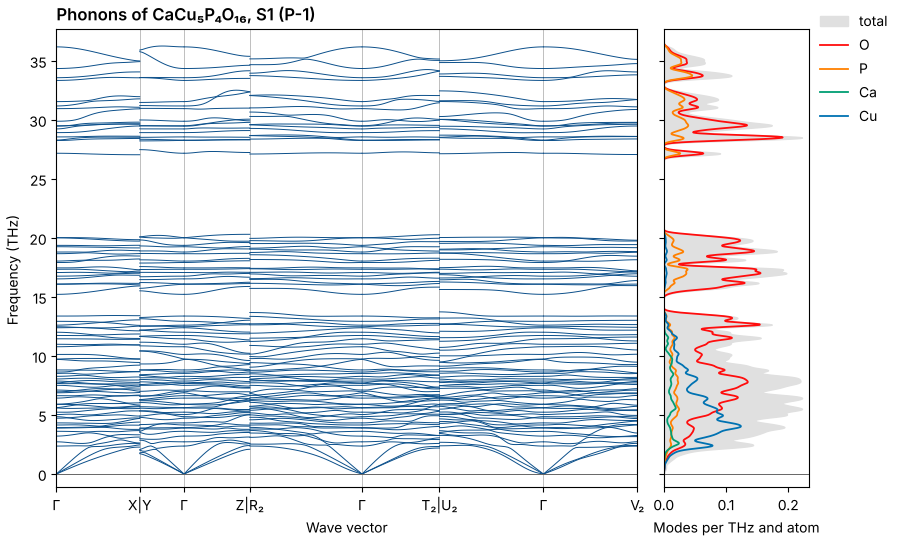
The phonon dispersion of S1, the lowest state, and its density of states by element, from finite displacements in a supercell of 832 atoms in the learned potential, with no splitting of longitudinal and transverse optical modes at Γ. No branch is imaginary. The top tenth of the frequency range, which ends near 36.3 THz, is 57% O and 43% P by kinetic energy, and the lowest 15% of the modes are 56% Cu and 27% O.

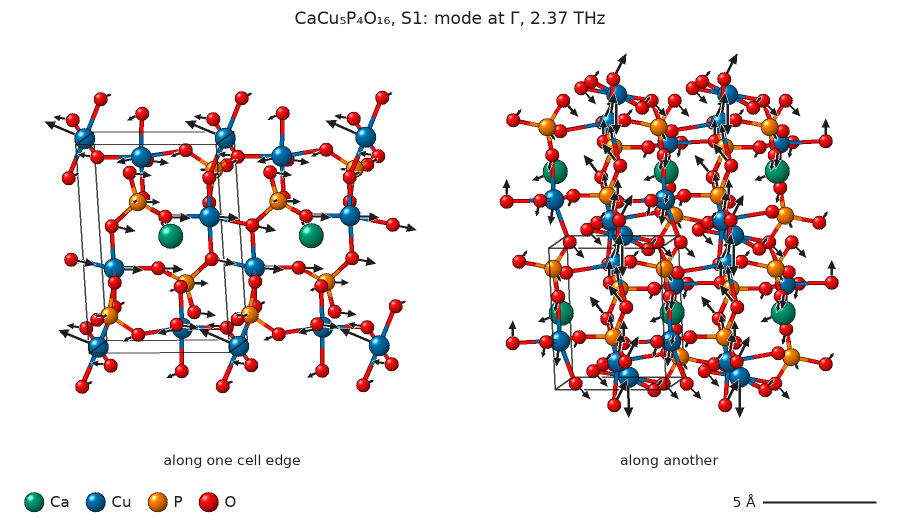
The lowest optical mode at Γ, in S1: 2.37 THz (79 cm⁻¹). By kinetic energy it is 67% Cu and 23% O. The arrows give the atoms' displacements, much enlarged and seen along two edges of the cell. Those under 15% of the largest are left out.

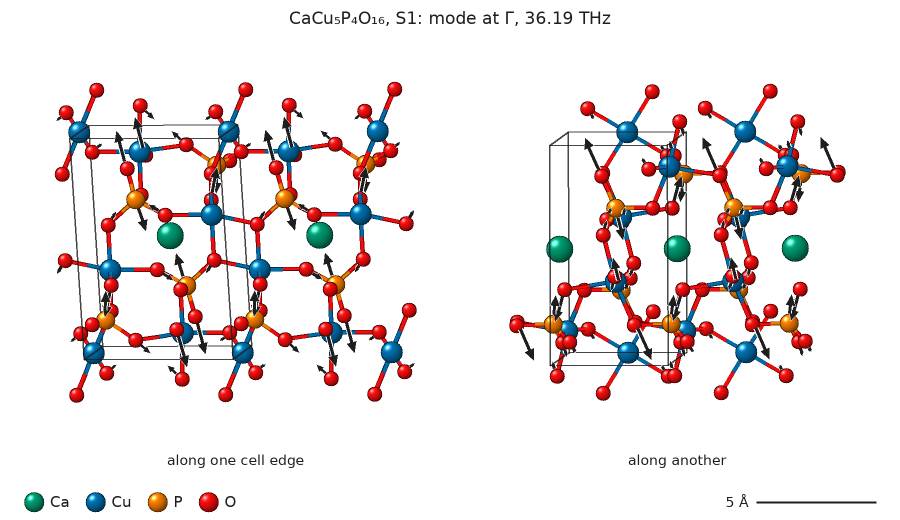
The highest mode at Γ, in S1: 36.19 THz (1207 cm⁻¹). By kinetic energy it is 56% O and 44% P. The arrows give the atoms' displacements, much enlarged and seen along two edges of the cell. Those under 15% of the largest are left out.

## S2, at +0.3 meV/atom

Harmonic phonons, in a supercell of 156 atoms: the mean frequency is 14.26 THz and the highest 34.92 THz.
This small supercell only interpolates most wave vectors, so imaginary modes in it are weak evidence of instability. They came out at q = (0, 0.5, 0.5), 2.19i THz (its cell is too large to follow); q = (0, 0.5, 0), 2.17i THz (its cell is too large to follow); q = (0.5, 0, 0), 1.48i THz (its cell is too large to follow); q = (0.5, 0, 0.5), 1.35i THz (its cell is too large to follow).
On the mesh, 0.9% of the modes came out below 0.3i THz. Imaginary modes count as real in what follows.
The zero-point energy is 88.6 meV/atom. The vibrational free energy is 64.0 meV/atom at 300 K and -121.8 at 900 K, with entropies of 2.06 and 4.78 k per atom.

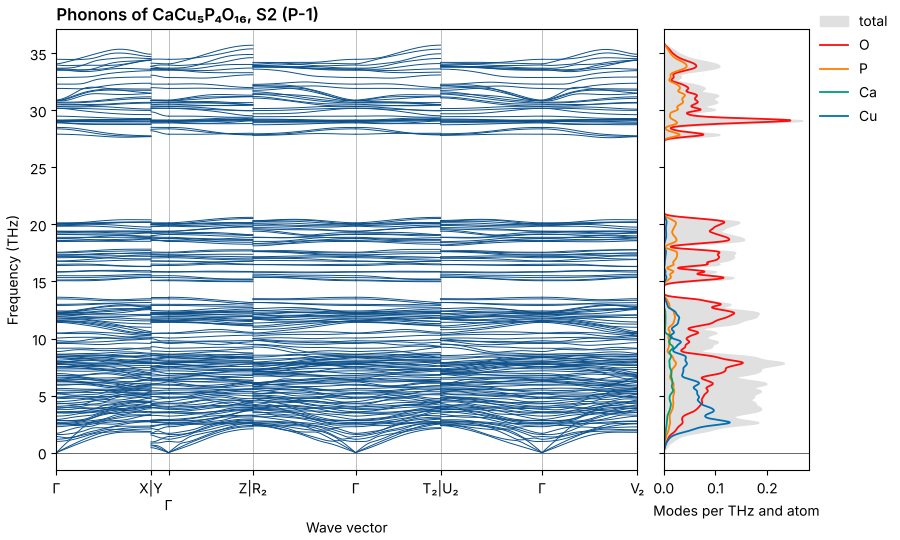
The phonon dispersion of S2, at +0.3 meV/atom, and its density of states by element, from finite displacements in a supercell of 832 atoms in the learned potential, with no splitting of longitudinal and transverse optical modes at Γ. No branch is imaginary. The search's smaller supercell had given 2.19i THz at q = (0, 0.5, 0.5), which this one doesn't bear out. The top tenth of the frequency range, which ends near 35.7 THz, is 59% O and 41% P by kinetic energy, and the lowest 15% of the modes are 55% Cu and 30% O.

## S17, at +5.0 meV/atom

Harmonic phonons, in a supercell of 156 atoms: the mean frequency is 14.27 THz and the highest 34.28 THz.
This small supercell only interpolates most wave vectors, so imaginary modes in it are weak evidence of instability. They came out at q = (0, 0.5, 0), 1.48i THz (its cell is too large to follow); q = (0, 0.5, 0.5), 1.44i THz (its cell is too large to follow).
On the mesh, 0.3% of the modes came out below 0.3i THz. Imaginary modes count as real in what follows.
The zero-point energy is 88.5 meV/atom. The vibrational free energy is 64.4 meV/atom at 300 K and -120.2 at 900 K, with entropies of 2.04 and 4.75 k per atom.

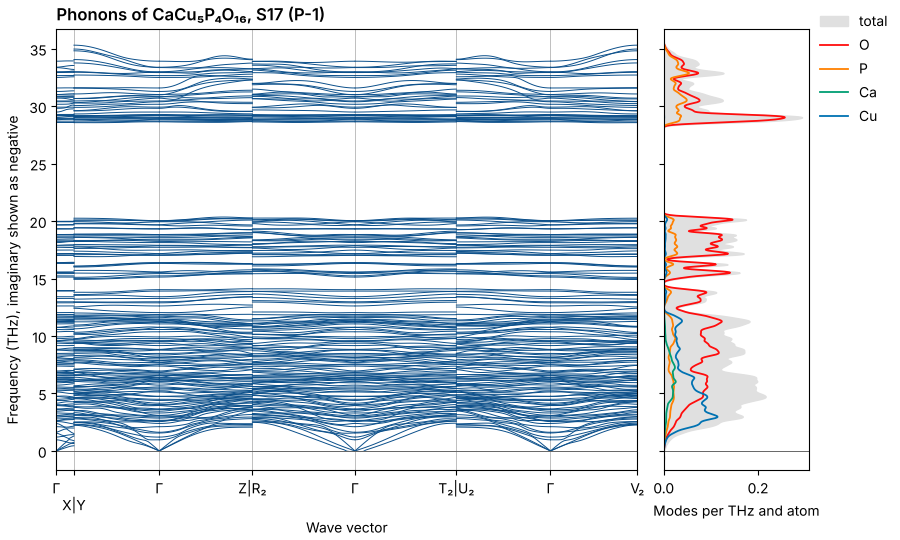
The phonon dispersion of S17, at +5.0 meV/atom, and its density of states by element, from finite displacements in a supercell of 832 atoms in the learned potential, with no splitting of longitudinal and transverse optical modes at Γ. No branch is imaginary by more than 0.1i THz. The search's smaller supercell had given 1.48i THz at q = (0, 0.5, 0), which this one doesn't bear out. The top tenth of the frequency range, which ends near 35.3 THz, is 58% O and 42% P by kinetic energy, and the lowest 15% of the modes are 57% Cu and 28% O.
